# The search for the structures of CeTm3Ga2 (part 1 of 2)

CeTm3Ga2 is treated as an alloy, with no charges. A search relaxed 31446 starts, in cells of up to 60 atoms, and found 2926 distinct states, numbered from the lowest. These energies come from a learned interatomic potential, not from DFT, and are for static structures at zero pressure. They are in meV per atom above the lowest state. A structure is given by its space group, its conventional cell in Å and degrees, and one atom of each site, with its Wyckoff position and fractional coordinates. Wave vectors and meshes refer to the primitive cell that was calculated, which isn't always the one printed. An atom's neighbours are those within 1.2 times the distance of its nearest, with each distance scaled by the two atoms' covalent radii, and any within the sum of those radii.

## The course of the search

Of the states, 113 lie within 5 meV/atom of the lowest, 592 within 10, 972 within 25, 1644 within 50 and 2462 within 100. After the first search, 3 more lineages each began from starts of their own, and then all were merged. Before the merger the first search ended at +0.8 meV/atom, and the others at 0.0, +0.8 and +0.8. No start reached the lowest state directly: it came from changing or reordering another. Within 50 meV/atom of it, starts reached 1622 states, 1261 of them only once and 100 twice. By the Chao1 estimate about 7866 more in that range were missed.

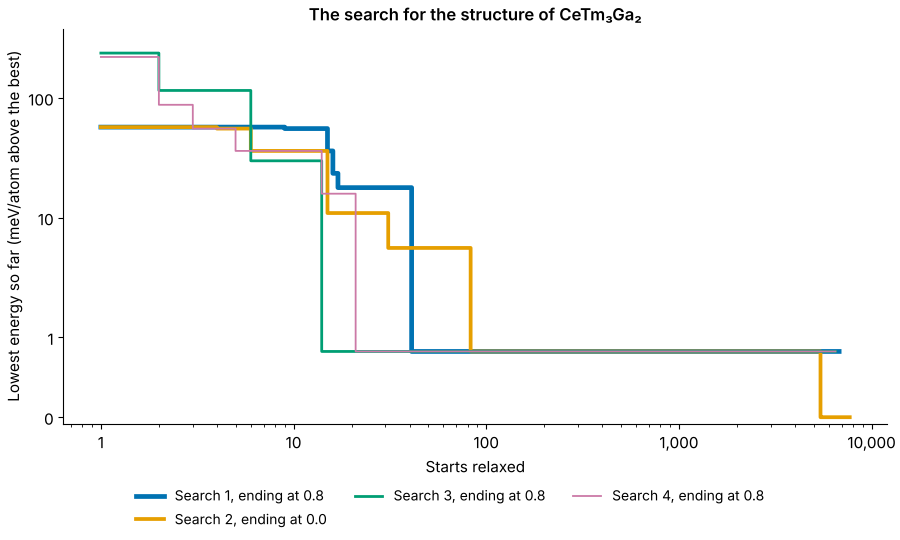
The lowest energy against the number of starts in 4 independent searches, which ended at 0.8, 0.0, 0.8 and 0.8 meV/atom above the lowest state. They were then merged, and 3,960 more starts, not shown, found nothing lower. The energy axis is linear up to 1 meV/atom and logarithmic above.

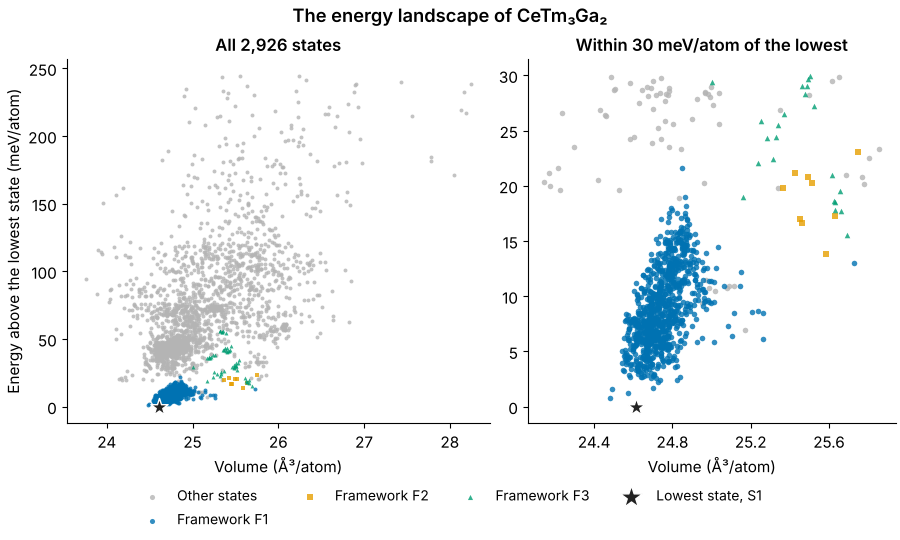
The energy and volume of the 2,926 states that the search relaxed fully, of which 1,022 lie within 30 meV/atom of the lowest. The lowest, S1, has space group P21/m and 24.61 Å³/atom. Only the lower starts were followed to the end, so high states are under-counted. A framework's colour marks any state that loosely matches its geometry, in a cell of any size.

## The low-lying structures

S1, with 24 atoms in the cell that was calculated:
P21/m; a 9.404, b 4.793, c 13.122, α 90.0, β 93.0, γ 90.0
Ce 2e 0.317 0.750 0.778
Ce 2e 0.437 0.250 0.906
Tm 2e 0.075 0.250 0.659
Tm 2e 0.208 0.750 0.522
Tm 2e 0.190 0.750 0.024
Tm 2e 0.573 0.750 0.583
Tm 2e 0.712 0.250 0.727
Tm 2e 0.943 0.750 0.824
Ga 2e 0.894 0.750 0.108
Ga 2e 0.606 0.750 0.358
Ga 2e 0.358 0.250 0.144
Ga 2e 0.106 0.250 0.402
Ce has 11 or 12 neighbours at 3.10–3.72 Å (uncounted ones from 3.48); Tm has 11 to 13 neighbours at 2.89–3.72 Å (uncounted ones from 3.32); Ga has 9 or 10 neighbours at 2.89–3.50 Å.
Volume 24.61 Å³/atom. Energy 0.0 meV/atom.

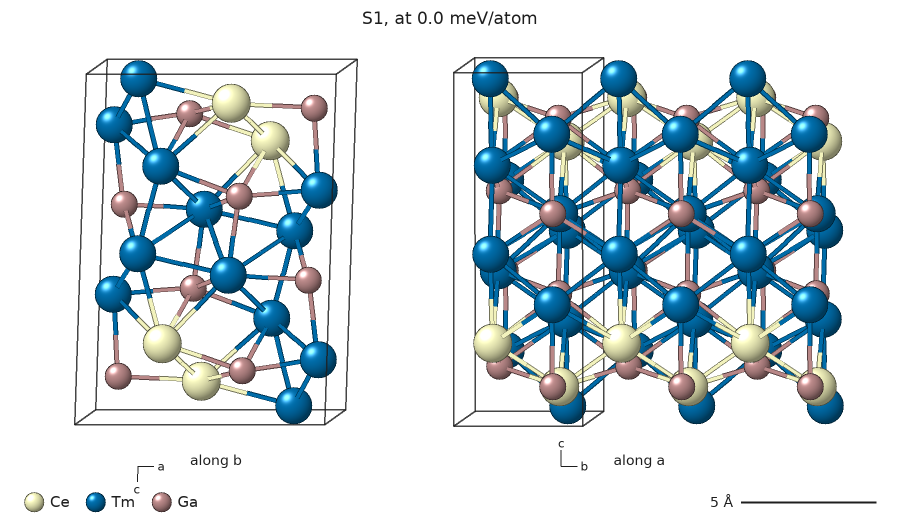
S1, at 0.0 meV/atom, seen along b (left) and along a (right), with its conventional cell outlined.

S2, with 12 atoms in the cell that was calculated:
Pm; a 6.540, b 4.768, c 9.432, α 90.0, β 92.8, γ 90.0
Ce 1a 0.703 0.000 0.576
Ce 1b 0.939 0.500 0.686
Tm 1b 0.342 0.500 0.438
Tm 1b 0.831 0.500 0.064
Tm 1a 0.160 0.000 0.934
Tm 1b 0.444 0.500 0.801
Tm 1a 0.046 0.000 0.296
Tm 1a 0.541 0.000 0.202
Ga 1b 0.286 0.500 0.117
Ga 1b 0.790 0.500 0.367
Ga 1a 0.694 0.000 0.902
Ga 1a 0.224 0.000 0.618
Ce has 11 or 12 neighbours at 3.00–3.66 Å (uncounted ones from 3.41); Tm has 11 to 13 neighbours at 2.88–3.66 Å (uncounted ones from 3.36); Ga has 9 or 10 neighbours at 2.88–3.56 Å (uncounted ones from 3.62).
Volume 24.48 Å³/atom. Energy +0.8 meV/atom.

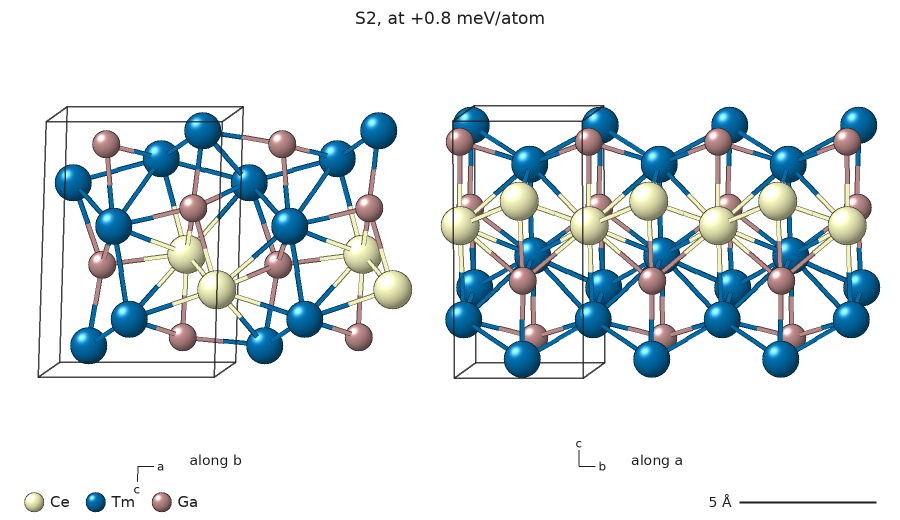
S2, at +0.8 meV/atom, seen along b (left) and along a (right), with its conventional cell outlined.

S3, with 24 atoms in the cell that was calculated:
P21/m; a 9.400, b 4.802, c 13.082, α 90.0, β 92.7, γ 90.0
Ce 2e 0.306 0.750 0.527
Ce 2e 0.416 0.250 0.655
Tm 2e 0.069 0.250 0.417
Tm 2e 0.210 0.750 0.269
Tm 2e 0.190 0.750 0.776
Tm 2e 0.555 0.750 0.835
Tm 2e 0.699 0.250 0.978
Tm 2e 0.938 0.750 0.082
Ga 2e 0.910 0.750 0.350
Ga 2e 0.626 0.750 0.613
Ga 2e 0.378 0.250 0.896
Ga 2e 0.121 0.250 0.146
Ce has 11 or 12 neighbours at 3.06–3.63 Å (uncounted ones from 3.51); Tm has 11 to 13 neighbours at 2.90–3.63 Å (uncounted ones from 3.33); Ga has 9 or 10 neighbours at 2.90–3.57 Å (uncounted ones from 3.52).
Volume 24.57 Å³/atom. Energy +1.2 meV/atom.

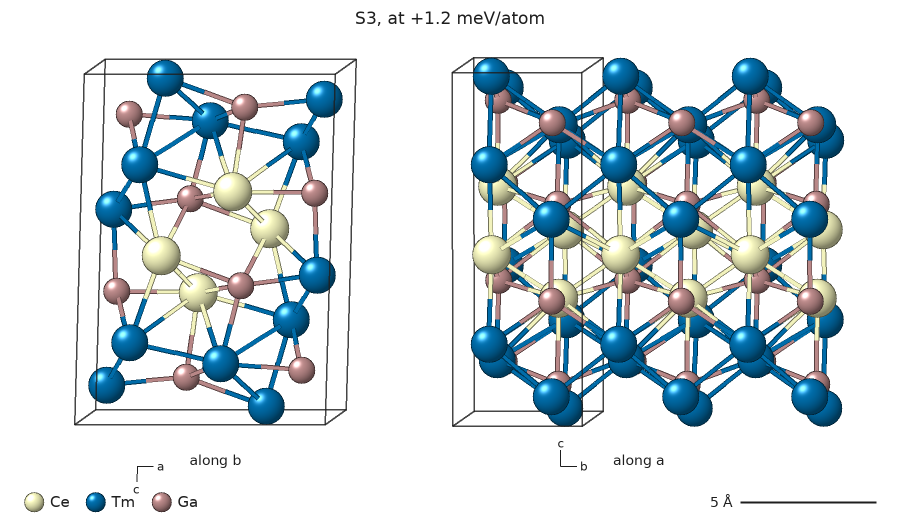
S3, at +1.2 meV/atom, seen along b (left) and along a (right), with its conventional cell outlined.

S4, with 24 atoms in the cell that was calculated:
Pm; a 9.428, b 4.753, c 13.116, α 90.0, β 90.2, γ 90.0
Ce 1b 0.433 0.500 0.401
Ce 1a 0.327 0.000 0.288
Ce 1b 0.088 0.500 0.148
Ce 1a 0.193 0.000 0.033
Tm 1a 0.952 0.000 0.326
Tm 1b 0.803 0.500 0.479
Tm 1b 0.716 0.500 0.229
Tm 1a 0.571 0.000 0.080
Tm 1b 0.430 0.500 0.917
Tm 1a 0.289 0.000 0.774
Tm 1b 0.793 0.500 0.977
Tm 1b 0.053 0.500 0.672
Tm 1a 0.190 0.000 0.529
Tm 1a 0.926 0.000 0.837
Tm 1b 0.691 0.500 0.728
Tm 1a 0.550 0.000 0.584
Ga 1b 0.111 0.500 0.894
Ga 1b 0.370 0.500 0.643
Ga 1a 0.875 0.000 0.103
Ga 1a 0.648 0.000 0.362
Ga 1a 0.606 0.000 0.853
Ga 1a 0.871 0.000 0.609
Ga 1b 0.412 0.500 0.146
Ga 1b 0.107 0.500 0.398
Ce has 11 or 12 neighbours at 2.97–3.75 Å (uncounted ones from 3.28); Tm has 11 to 13 neighbours at 2.88–3.71 Å (uncounted ones from 3.29); Ga has 9 or 10 neighbours at 2.88–3.57 Å (uncounted ones from 3.53).
Volume 24.49 Å³/atom. Energy +1.6 meV/atom.

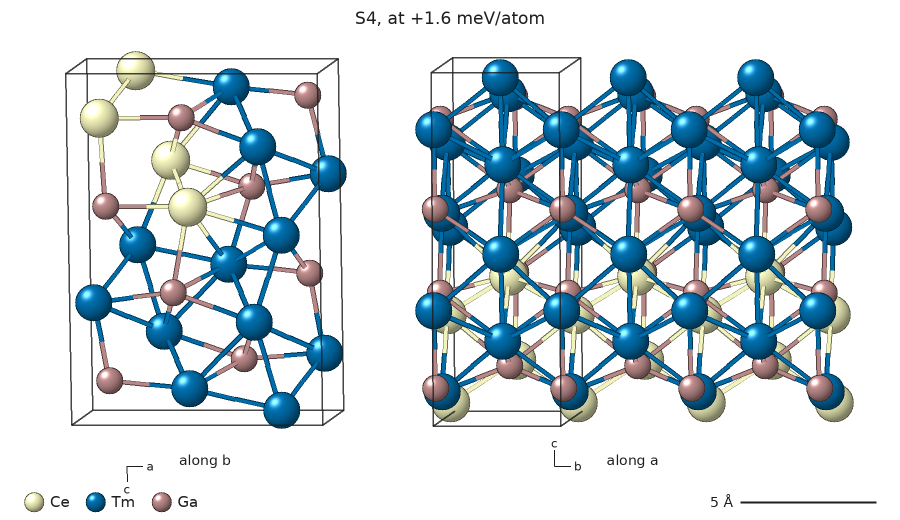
S4, at +1.6 meV/atom, seen along b (left) and along a (right), with its conventional cell outlined.

S5, with 48 atoms in the cell that was calculated:
Pm; a 13.151, b 4.805, c 18.788, α 90.0, β 92.8, γ 90.0
Ce 1a 0.526 0.000 0.654
Ce 1b 0.651 0.500 0.711
Ce 1b 0.978 0.500 0.848
Ce 1a 0.031 0.000 0.155
Ce 1b 0.152 0.500 0.215
Ce 1a 0.336 0.000 0.289
Ce 1b 0.473 0.500 0.344
Ce 1a 0.526 0.000 0.150
Tm 1b 0.413 0.500 0.538
Tm 1a 0.268 0.000 0.605
Tm 1a 0.826 0.000 0.779
Tm 1a 0.771 0.000 0.595
Tm 1a 0.089 0.000 0.964
Tm 1a 0.338 0.000 0.785
Tm 1b 0.233 0.500 0.896
Tm 1b 0.482 0.500 0.852
Tm 1a 0.588 0.000 0.968
Tm 1b 0.916 0.500 0.533
Tm 1a 0.017 0.000 0.653
Tm 1b 0.731 0.500 0.901
Tm 1b 0.168 0.500 0.716
Tm 1b 0.921 0.500 0.034
Tm 1a 0.777 0.000 0.100
Tm 1a 0.276 0.000 0.098
Tm 1a 0.578 0.000 0.464
Tm 1a 0.836 0.000 0.282
Tm 1b 0.729 0.500 0.397
Tm 1b 0.976 0.500 0.354
Tm 1a 0.081 0.000 0.472
Tm 1b 0.419 0.500 0.029
Tm 1b 0.223 0.500 0.405
Tm 1b 0.672 0.500 0.215
Ga 1a 0.858 0.000 0.944
Ga 1a 0.113 0.000 0.806
Ga 1b 0.645 0.500 0.546
Ga 1b 0.391 0.500 0.695
Ga 1b 0.890 0.500 0.687
Ga 1b 0.144 0.500 0.558
Ga 1a 0.605 0.000 0.815
Ga 1a 0.358 0.000 0.944
Ga 1a 0.348 0.000 0.454
Ga 1a 0.612 0.000 0.310
Ga 1b 0.152 0.500 0.048
Ga 1b 0.894 0.500 0.192
Ga 1b 0.387 0.500 0.183
Ga 1b 0.650 0.500 0.054
Ga 1a 0.101 0.000 0.319
Ga 1a 0.853 0.000 0.442
Ce has 11 or 12 neighbours at 3.06–3.76 Å (uncounted ones from 3.40); Tm has 11 to 13 neighbours at 2.89–3.76 Å (uncounted ones from 3.29); Ga has 9 or 10 neighbours at 2.89–3.64 Å (uncounted ones from 3.53).
Volume 24.70 Å³/atom. Energy +1.7 meV/atom.

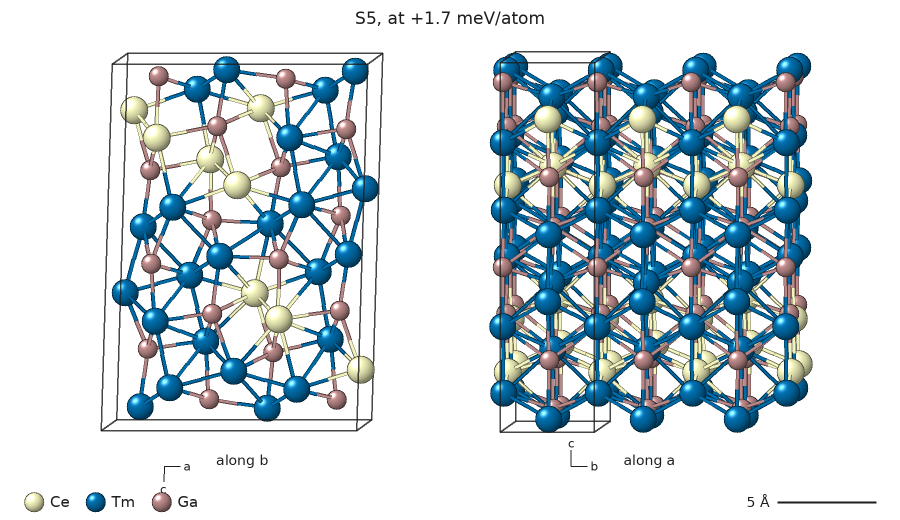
S5, at +1.7 meV/atom, seen along b (left) and along a (right), with its conventional cell outlined.

S6, with 48 atoms in the cell that was calculated:
Pm; a 13.149, b 4.812, c 18.781, α 90.0, β 92.8, γ 90.0
Ce 1b 0.521 0.500 0.655
Ce 1a 0.661 0.000 0.708
Ce 1a 0.480 0.000 0.848
Ce 1b 0.031 0.500 0.155
Ce 1a 0.152 0.000 0.217
Ce 1b 0.335 0.500 0.288
Ce 1a 0.474 0.000 0.343
Ce 1b 0.526 0.500 0.149
Tm 1a 0.416 0.000 0.535
Tm 1b 0.266 0.500 0.604
Tm 1b 0.839 0.500 0.781
Tm 1a 0.982 0.000 0.851
Tm 1b 0.771 0.500 0.597
Tm 1b 0.086 0.500 0.964
Tm 1b 0.325 0.500 0.785
Tm 1a 0.231 0.000 0.900
Tm 1b 0.593 0.500 0.967
Tm 1a 0.911 0.000 0.534
Tm 1b 0.017 0.500 0.650
Tm 1a 0.736 0.000 0.898
Tm 1a 0.159 0.000 0.719
Tm 1a 0.922 0.000 0.033
Tm 1b 0.779 0.500 0.100
Tm 1b 0.275 0.500 0.097
Tm 1b 0.581 0.500 0.463
Tm 1b 0.837 0.500 0.282
Tm 1a 0.729 0.000 0.395
Tm 1a 0.975 0.000 0.355
Tm 1b 0.077 0.500 0.472
Tm 1a 0.420 0.000 0.030
Tm 1a 0.223 0.000 0.406
Tm 1a 0.672 0.000 0.214
Ga 1b 0.858 0.500 0.944
Ga 1b 0.101 0.500 0.808
Ga 1a 0.647 0.000 0.545
Ga 1a 0.383 0.000 0.690
Ga 1a 0.897 0.000 0.692
Ga 1a 0.141 0.000 0.558
Ga 1b 0.618 0.500 0.813
Ga 1b 0.360 0.500 0.944
Ga 1b 0.350 0.500 0.454
Ga 1b 0.612 0.500 0.308
Ga 1a 0.152 0.000 0.050
Ga 1a 0.894 0.000 0.192
Ga 1a 0.387 0.000 0.183
Ga 1a 0.652 0.000 0.052
Ga 1b 0.101 0.500 0.319
Ga 1b 0.850 0.500 0.443
Ce has 11 or 12 neighbours at 3.06–3.73 Å (uncounted ones from 3.39); Tm has 11 to 13 neighbours at 2.90–3.73 Å (uncounted ones from 3.29); Ga has 9 or 10 neighbours at 2.90–3.65 Å (uncounted ones from 3.51).
Volume 24.73 Å³/atom. Energy +2.2 meV/atom.

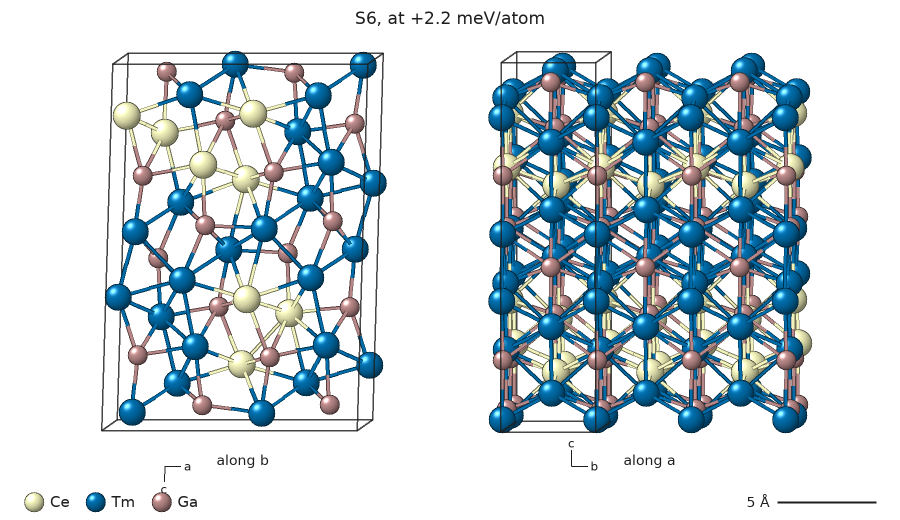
S6, at +2.2 meV/atom, seen along b (left) and along a (right), with its conventional cell outlined.

S7, with 24 atoms in the cell that was calculated:
Pm; a 11.240, b 4.783, c 11.749, α 90.0, β 109.4, γ 90.0
Ce 1a 0.320 0.000 0.129
Ce 1b 0.682 0.500 0.872
Ce 1a 0.854 0.000 0.929
Ce 1b 0.173 0.500 0.364
Tm 1b 0.372 0.500 0.672
Tm 1a 0.627 0.000 0.332
Tm 1b 0.096 0.500 0.033
Tm 1a 0.449 0.000 0.882
Tm 1b 0.546 0.500 0.115
Tm 1b 0.868 0.500 0.173
Tm 1a 0.127 0.000 0.821
Tm 1a 0.830 0.000 0.622
Tm 1b 0.621 0.500 0.555
Tm 1a 0.946 0.000 0.382
Tm 1b 0.052 0.500 0.611
Tm 1a 0.390 0.000 0.457
Ga 1a 0.693 0.000 0.099
Ga 1b 0.428 0.500 0.306
Ga 1a 0.583 0.000 0.699
Ga 1b 0.297 0.500 0.909
Ga 1a 0.201 0.000 0.588
Ga 1b 0.916 0.500 0.781
Ga 1a 0.064 0.000 0.189
Ga 1b 0.799 0.500 0.411
Ce has 11 or 12 neighbours at 3.01–3.70 Å (uncounted ones from 3.33); Tm has 11 to 13 neighbours at 2.89–3.70 Å (uncounted ones from 3.30); Ga has 9 or 10 neighbours at 2.89–3.55 Å (uncounted ones from 3.49).
Volume 24.82 Å³/atom. Energy +2.4 meV/atom.

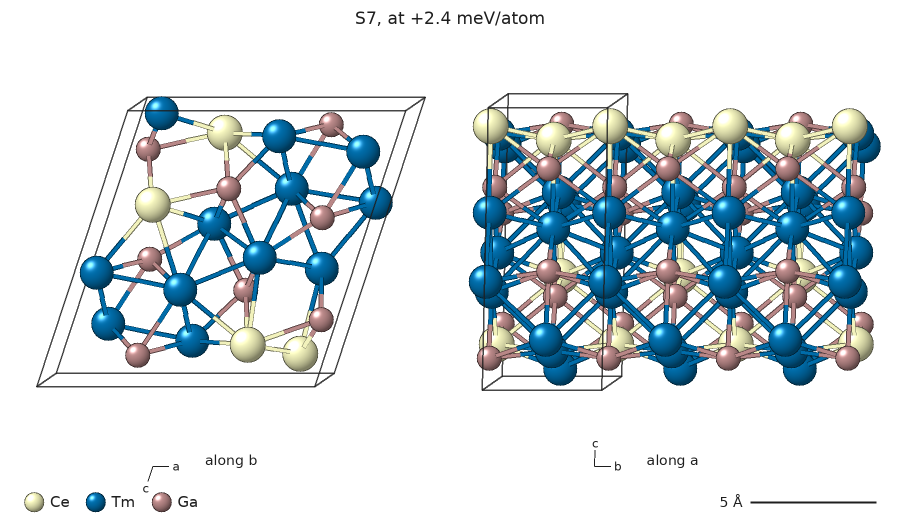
S7, at +2.4 meV/atom, seen along b (left) and along a (right), with its conventional cell outlined.

S8, with 48 atoms in the cell that was calculated:
Pm; a 13.163, b 4.810, c 18.774, α 90.0, β 92.7, γ 90.0
Ce 1b 0.104 0.500 0.659
Ce 1a 0.244 0.000 0.712
Ce 1a 0.061 0.000 0.852
Ce 1b 0.113 0.500 0.157
Ce 1a 0.234 0.000 0.215
Ce 1b 0.418 0.500 0.283
Ce 1a 0.556 0.000 0.342
Ce 1b 0.610 0.500 0.147
Tm 1a 0.993 0.000 0.536
Tm 1b 0.850 0.500 0.603
Tm 1b 0.423 0.500 0.779
Tm 1a 0.566 0.000 0.848
Tm 1b 0.353 0.500 0.598
Tm 1b 0.678 0.500 0.962
Tm 1b 0.905 0.500 0.786
Tm 1a 0.814 0.000 0.899
Tm 1b 0.164 0.500 0.969
Tm 1a 0.500 0.000 0.534
Tm 1b 0.601 0.500 0.647
Tm 1a 0.317 0.000 0.899
Tm 1a 0.742 0.000 0.715
Tm 1a 0.997 0.000 0.037
Tm 1b 0.859 0.500 0.103
Tm 1b 0.360 0.500 0.094
Tm 1b 0.666 0.500 0.466
Tm 1b 0.919 0.500 0.286
Tm 1a 0.810 0.000 0.399
Tm 1a 0.059 0.000 0.356
Tm 1b 0.159 0.500 0.470
Tm 1a 0.510 0.000 0.026
Tm 1a 0.308 0.000 0.403
Tm 1a 0.756 0.000 0.216
Ga 1b 0.446 0.500 0.941
Ga 1b 0.682 0.500 0.804
Ga 1a 0.225 0.000 0.550
Ga 1a 0.966 0.000 0.693
Ga 1a 0.480 0.000 0.690
Ga 1a 0.728 0.000 0.553
Ga 1b 0.202 0.500 0.817
Ga 1b 0.937 0.500 0.946
Ga 1b 0.436 0.500 0.449
Ga 1b 0.695 0.500 0.309
Ga 1a 0.231 0.000 0.048
Ga 1a 0.978 0.000 0.196
Ga 1a 0.470 0.000 0.180
Ga 1a 0.737 0.000 0.054
Ga 1b 0.184 0.500 0.319
Ga 1b 0.932 0.500 0.448
Ce has 11 or 12 neighbours at 3.04–3.74 Å (uncounted ones from 3.38); Tm has 11 to 13 neighbours at 2.88–3.74 Å (uncounted ones from 3.32); Ga has 9 or 10 neighbours at 2.88–3.66 Å (uncounted ones from 3.51).
Volume 24.73 Å³/atom. Energy +2.4 meV/atom.

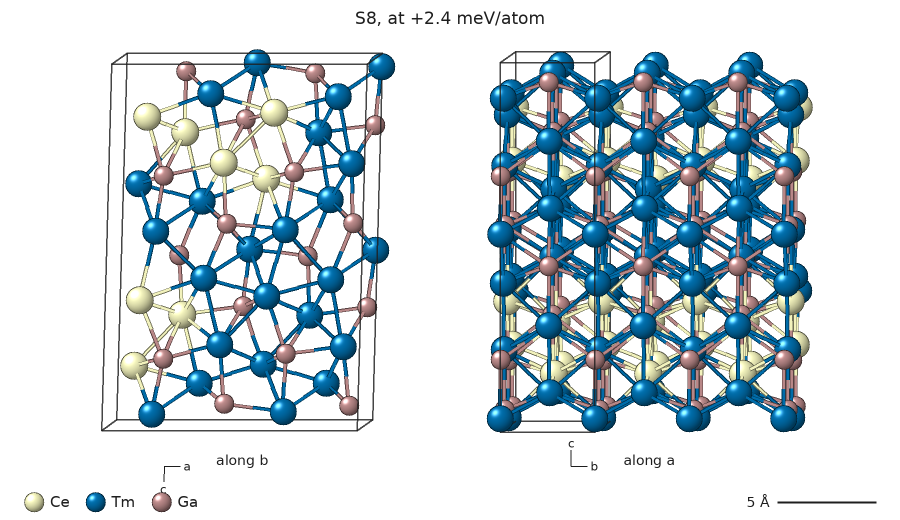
S8, at +2.4 meV/atom, seen along b (left) and along a (right), with its conventional cell outlined.

S9, with 48 atoms in the cell that was calculated:
Pm; a 13.132, b 4.810, c 18.783, α 90.0, β 92.7, γ 90.0
Ce 1b 0.522 0.500 0.657
Ce 1a 0.660 0.000 0.707
Ce 1a 0.479 0.000 0.850
Ce 1b 0.530 0.500 0.153
Ce 1a 0.651 0.000 0.209
Ce 1b 0.345 0.500 0.290
Ce 1a 0.471 0.000 0.348
Ce 1b 0.026 0.500 0.151
Tm 1a 0.414 0.000 0.537
Tm 1b 0.266 0.500 0.605
Tm 1b 0.325 0.500 0.787
Tm 1b 0.773 0.500 0.595
Tm 1b 0.589 0.500 0.966
Tm 1b 0.839 0.500 0.779
Tm 1a 0.735 0.000 0.895
Tm 1a 0.981 0.000 0.850
Tm 1b 0.087 0.500 0.965
Tm 1a 0.915 0.000 0.532
Tm 1b 0.019 0.500 0.649
Tm 1a 0.229 0.000 0.902
Tm 1a 0.160 0.000 0.719
Tm 1a 0.420 0.000 0.032
Tm 1b 0.274 0.500 0.100
Tm 1b 0.778 0.500 0.098
Tm 1b 0.580 0.500 0.466
Tm 1b 0.830 0.500 0.281
Tm 1a 0.729 0.000 0.396
Tm 1a 0.978 0.000 0.348
Tm 1b 0.079 0.500 0.469
Tm 1a 0.919 0.000 0.030
Tm 1a 0.224 0.000 0.405
Tm 1a 0.170 0.000 0.222
Ga 1b 0.357 0.500 0.946
Ga 1b 0.617 0.500 0.814
Ga 1a 0.646 0.000 0.545
Ga 1a 0.384 0.000 0.692
Ga 1a 0.897 0.000 0.690
Ga 1a 0.143 0.000 0.559
Ga 1b 0.101 0.500 0.808
Ga 1b 0.858 0.500 0.941
Ga 1b 0.349 0.500 0.455
Ga 1b 0.610 0.500 0.314
Ga 1a 0.654 0.000 0.046
Ga 1a 0.390 0.000 0.185
Ga 1a 0.890 0.000 0.190
Ga 1a 0.149 0.000 0.056
Ga 1b 0.106 0.500 0.314
Ga 1b 0.852 0.500 0.441
Ce has 11 or 12 neighbours at 3.04–3.69 Å (uncounted ones from 3.44); Tm has 11 to 13 neighbours at 2.90–3.69 Å (uncounted ones from 3.27); Ga has 9 or 10 neighbours at 2.90–3.63 Å (uncounted ones from 3.54).
Volume 24.69 Å³/atom. Energy +2.6 meV/atom.

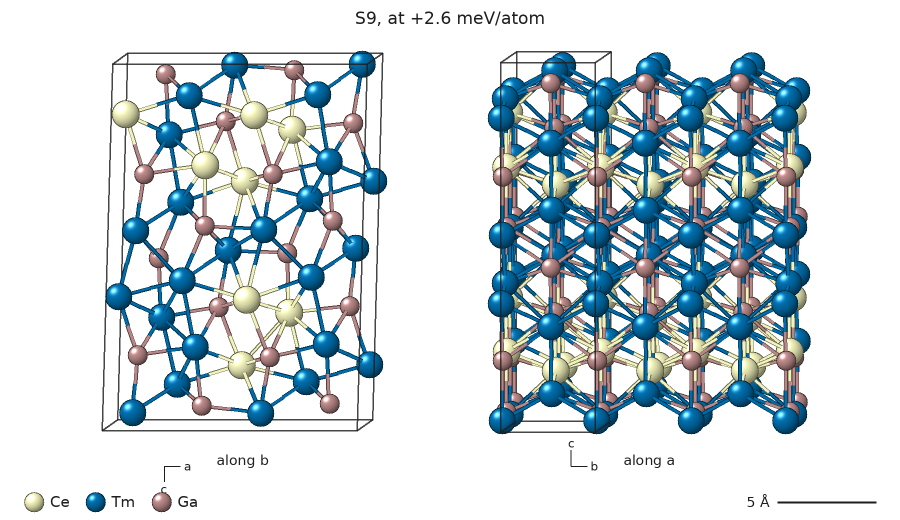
S9, at +2.6 meV/atom, seen along b (left) and along a (right), with its conventional cell outlined.

S10, with 48 atoms in the cell that was calculated:
Pm; a 13.180, b 4.797, c 18.785, α 90.0, β 92.8, γ 90.0
Ce 1b 0.526 0.500 0.659
Ce 1a 0.650 0.000 0.716
Ce 1a 0.978 0.000 0.845
Ce 1b 0.530 0.500 0.158
Ce 1a 0.649 0.000 0.218
Ce 1b 0.833 0.500 0.283
Ce 1a 0.973 0.000 0.342
Ce 1b 0.027 0.500 0.148
Tm 1a 0.923 0.000 0.532
Tm 1b 0.268 0.500 0.605
Tm 1b 0.826 0.500 0.778
Tm 1b 0.771 0.500 0.596
Tm 1b 0.099 0.500 0.963
Tm 1b 0.336 0.500 0.787
Tm 1a 0.233 0.000 0.896
Tm 1a 0.480 0.000 0.856
Tm 1b 0.577 0.500 0.971
Tm 1a 0.407 0.000 0.539
Tm 1b 0.017 0.500 0.650
Tm 1a 0.729 0.000 0.903
Tm 1a 0.168 0.000 0.713
Tm 1a 0.927 0.000 0.027
Tm 1b 0.277 0.500 0.104
Tm 1b 0.775 0.500 0.095
Tm 1b 0.086 0.500 0.467
Tm 1b 0.336 0.500 0.287
Tm 1a 0.227 0.000 0.398
Tm 1a 0.475 0.000 0.358
Tm 1b 0.573 0.500 0.472
Tm 1a 0.413 0.000 0.037
Tm 1a 0.725 0.000 0.405
Tm 1a 0.173 0.000 0.216
Ga 1b 0.863 0.500 0.941
Ga 1b 0.111 0.500 0.803
Ga 1a 0.149 0.000 0.554
Ga 1a 0.391 0.000 0.698
Ga 1a 0.888 0.000 0.685
Ga 1a 0.640 0.000 0.552
Ga 1b 0.606 0.500 0.820
Ga 1b 0.353 0.500 0.946
Ga 1b 0.855 0.500 0.448
Ga 1b 0.112 0.500 0.309
Ga 1a 0.155 0.000 0.053
Ga 1a 0.394 0.000 0.196
Ga 1a 0.885 0.000 0.179
Ga 1a 0.646 0.000 0.052
Ga 1b 0.601 0.500 0.321
Ga 1b 0.347 0.500 0.449
Ce has 11 or 12 neighbours at 3.05–3.78 Å (uncounted ones from 3.36); Tm has 11 to 13 neighbours at 2.88–3.78 Å (uncounted ones from 3.30); Ga has 9 or 10 neighbours at 2.88–3.69 Å (uncounted ones from 3.51).
Volume 24.71 Å³/atom. Energy +2.6 meV/atom.

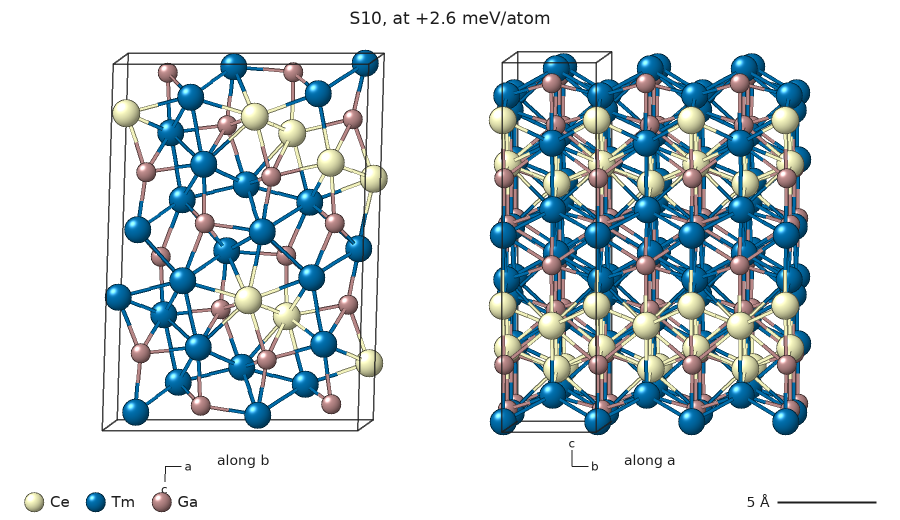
S10, at +2.6 meV/atom, seen along b (left) and along a (right), with its conventional cell outlined.

S11, with 48 atoms in the cell that was calculated:
Pm; a 13.045, b 4.814, c 18.806, α 90.0, β 92.2, γ 90.0
Ce 1a 0.523 0.000 0.654
Ce 1b 0.648 0.500 0.706
Ce 1a 0.536 0.000 0.151
Ce 1b 0.652 0.500 0.210
Ce 1a 0.347 0.000 0.287
Ce 1b 0.472 0.500 0.347
Ce 1a 0.791 0.000 0.097
Ce 1a 0.026 0.000 0.149
Tm 1b 0.410 0.500 0.538
Tm 1a 0.266 0.000 0.605
Tm 1a 0.332 0.000 0.785
Tm 1b 0.481 0.500 0.850
Tm 1a 0.771 0.000 0.593
Tm 1a 0.588 0.000 0.964
Tm 1a 0.829 0.000 0.774
Tm 1b 0.733 0.500 0.894
Tm 1b 0.980 0.500 0.844
Tm 1a 0.091 0.000 0.962
Tm 1b 0.916 0.500 0.530
Tm 1a 0.017 0.000 0.648
Tm 1b 0.232 0.500 0.898
Tm 1b 0.162 0.500 0.716
Tm 1b 0.422 0.500 0.029
Tm 1a 0.277 0.000 0.099
Tm 1a 0.578 0.000 0.465
Tm 1a 0.833 0.000 0.282
Tm 1b 0.730 0.500 0.396
Tm 1b 0.981 0.500 0.348
Tm 1a 0.082 0.000 0.468
Tm 1b 0.925 0.500 0.024
Tm 1b 0.225 0.500 0.403
Tm 1b 0.171 0.500 0.220
Ga 1a 0.357 0.000 0.943
Ga 1a 0.605 0.000 0.812
Ga 1b 0.645 0.500 0.544
Ga 1b 0.388 0.500 0.695
Ga 1b 0.891 0.500 0.687
Ga 1b 0.145 0.500 0.557
Ga 1a 0.104 0.000 0.803
Ga 1a 0.863 0.000 0.932
Ga 1a 0.347 0.000 0.453
Ga 1a 0.612 0.000 0.313
Ga 1b 0.655 0.500 0.044
Ga 1b 0.393 0.500 0.183
Ga 1b 0.894 0.500 0.193
Ga 1b 0.154 0.500 0.054
Ga 1a 0.108 0.000 0.312
Ga 1a 0.853 0.000 0.441
Ce has 10 to 12 neighbours at 3.03–3.72 Å (uncounted ones from 3.27); Tm has 11 to 13 neighbours at 2.87–3.70 Å (uncounted ones from 3.23); Ga has 9 or 10 neighbours at 2.87–3.58 Å (uncounted ones from 3.57).
Volume 24.59 Å³/atom. Energy +2.7 meV/atom.

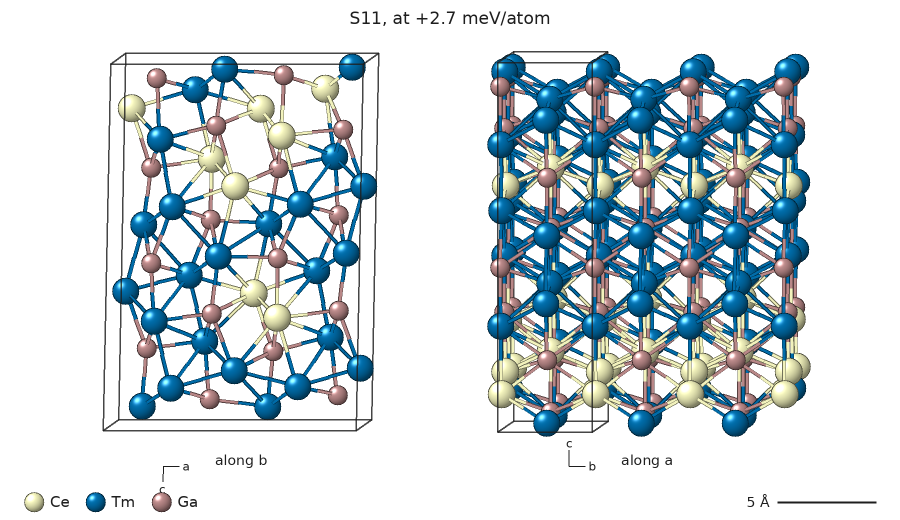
S11, at +2.7 meV/atom, seen along b (left) and along a (right), with its conventional cell outlined.

S12, with 48 atoms in the cell that was calculated:
Pm; a 13.133, b 4.794, c 18.812, α 90.0, β 92.8, γ 90.0
Ce 1b 0.529 0.500 0.662
Ce 1a 0.660 0.000 0.716
Ce 1a 0.979 0.000 0.852
Ce 1a 0.479 0.000 0.857
Ce 1b 0.524 0.500 0.163
Ce 1a 0.645 0.000 0.216
Ce 1a 0.145 0.000 0.216
Ce 1b 0.025 0.500 0.161
Tm 1a 0.919 0.000 0.535
Tm 1b 0.273 0.500 0.607
Tm 1b 0.835 0.500 0.783
Tm 1b 0.776 0.500 0.599
Tm 1b 0.089 0.500 0.969
Tm 1b 0.332 0.500 0.789
Tm 1a 0.230 0.000 0.902
Tm 1b 0.580 0.500 0.975
Tm 1a 0.414 0.000 0.539
Tm 1b 0.022 0.500 0.654
Tm 1a 0.732 0.000 0.905
Tm 1a 0.169 0.000 0.719
Tm 1a 0.920 0.000 0.038
Tm 1b 0.271 0.500 0.107
Tm 1b 0.824 0.500 0.284
Tm 1b 0.773 0.500 0.103
Tm 1b 0.083 0.500 0.475
Tm 1b 0.324 0.500 0.289
Tm 1a 0.224 0.000 0.406
Tm 1a 0.473 0.000 0.358
Tm 1b 0.578 0.500 0.473
Tm 1a 0.411 0.000 0.041
Tm 1a 0.726 0.000 0.404
Tm 1a 0.973 0.000 0.356
Ga 1b 0.858 0.500 0.949
Ga 1b 0.109 0.500 0.810
Ga 1a 0.148 0.000 0.560
Ga 1a 0.391 0.000 0.696
Ga 1a 0.896 0.000 0.690
Ga 1a 0.647 0.000 0.553
Ga 1b 0.616 0.500 0.822
Ga 1b 0.353 0.500 0.951
Ga 1b 0.855 0.500 0.444
Ga 1b 0.101 0.500 0.321
Ga 1a 0.150 0.000 0.052
Ga 1a 0.384 0.000 0.199
Ga 1a 0.884 0.000 0.195
Ga 1a 0.646 0.000 0.053
Ga 1b 0.601 0.500 0.322
Ga 1b 0.350 0.500 0.449
Ce has 11 or 12 neighbours at 3.02–3.75 Å (uncounted ones from 3.42); Tm has 11 to 13 neighbours at 2.88–3.75 Å (uncounted ones from 3.13); Ga has 9 or 10 neighbours at 2.88–3.60 Å (uncounted ones from 3.60).
Volume 24.64 Å³/atom. Energy +2.7 meV/atom.

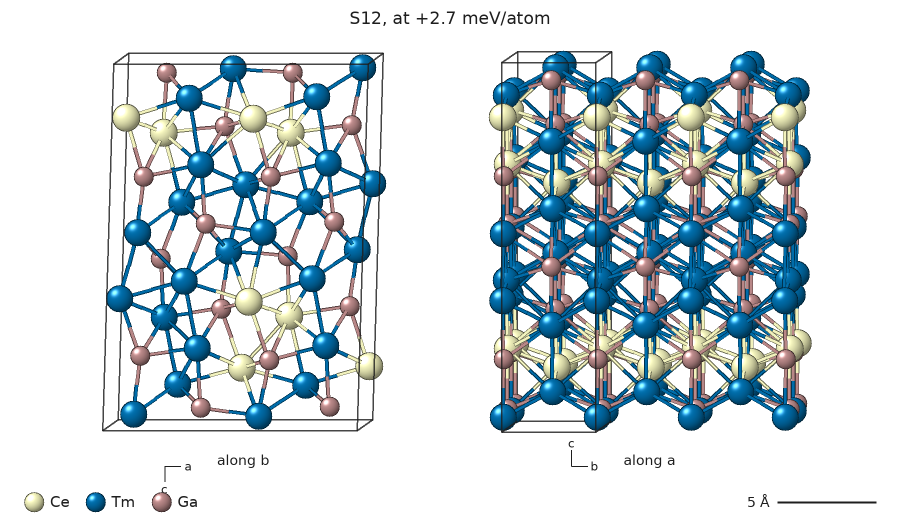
S12, at +2.7 meV/atom, seen along b (left) and along a (right), with its conventional cell outlined.

S13, with 48 atoms in the cell that was calculated:
Pm; a 9.401, b 4.792, c 26.261, α 90.0, β 91.4, γ 90.0
Ce 1a 0.417 0.000 0.448
Ce 1b 0.308 0.500 0.389
Ce 1a 0.812 0.000 0.735
Ce 1b 0.911 0.500 0.678
Ce 1b 0.539 0.500 0.540
Ce 1a 0.421 0.000 0.956
Ce 1b 0.321 0.500 0.890
Ce 1a 0.712 0.000 0.865
Tm 1b 0.929 0.500 0.170
Tm 1a 0.796 0.000 0.240
Tm 1a 0.695 0.000 0.116
Tm 1b 0.554 0.500 0.046
Tm 1a 0.792 0.000 0.488
Tm 1a 0.069 0.000 0.330
Tm 1a 0.431 0.000 0.207
Tm 1b 0.206 0.500 0.261
Tm 1b 0.292 0.500 0.137
Tm 1a 0.058 0.000 0.088
Tm 1b 0.931 0.500 0.412
Tm 1a 0.706 0.000 0.363
Tm 1b 0.190 0.500 0.015
Tm 1b 0.570 0.500 0.291
Tm 1b 0.279 0.500 0.636
Tm 1a 0.796 0.000 0.993
Tm 1a 0.079 0.000 0.834
Tm 1a 0.433 0.000 0.708
Tm 1b 0.212 0.500 0.762
Tm 1a 0.676 0.000 0.612
Tm 1a 0.037 0.000 0.588
Tm 1b 0.941 0.500 0.919
Tm 1b 0.174 0.500 0.512
Tm 1b 0.577 0.500 0.790
Ga 1a 0.089 0.000 0.447
Ga 1a 0.389 0.000 0.320
Ga 1b 0.877 0.500 0.056
Ga 1b 0.610 0.500 0.177
Ga 1b 0.628 0.500 0.425
Ga 1b 0.890 0.500 0.300
Ga 1a 0.374 0.000 0.075
Ga 1a 0.110 0.000 0.201
Ga 1a 0.096 0.000 0.951
Ga 1a 0.392 0.000 0.821
Ga 1b 0.869 0.500 0.556
Ga 1b 0.587 0.500 0.675
Ga 1b 0.635 0.500 0.935
Ga 1b 0.900 0.500 0.805
Ga 1a 0.345 0.000 0.569
Ga 1a 0.126 0.000 0.699
Ce has 11 or 12 neighbours at 2.99–3.74 Å (uncounted ones from 3.28); Tm has 10 to 13 neighbours at 2.88–3.74 Å (uncounted ones from 3.28); Ga has 9 or 10 neighbours at 2.88–3.60 Å (uncounted ones from 3.55).
Volume 24.64 Å³/atom. Energy +2.7 meV/atom.

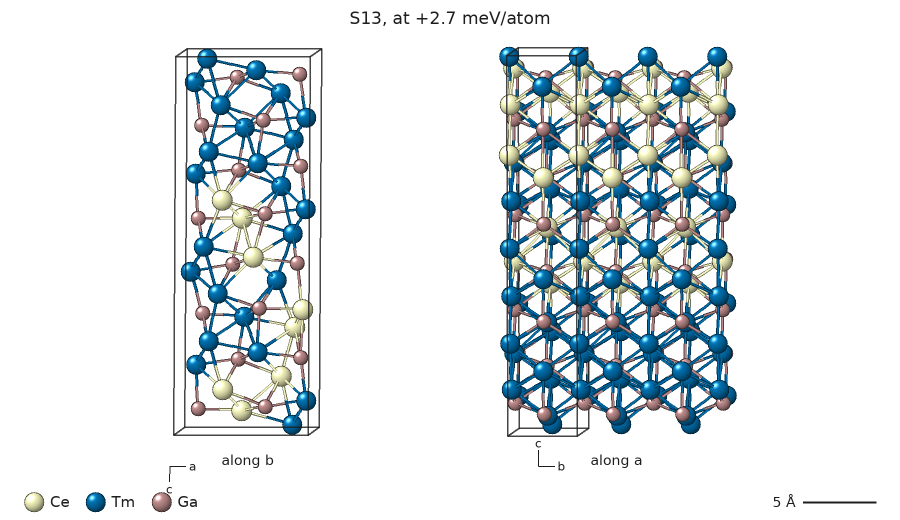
S13, at +2.7 meV/atom, seen along b (left) and along a (right), with its conventional cell outlined.

S14, with 24 atoms in the cell that was calculated:
Pm; a 9.377, b 4.778, c 13.318, α 90.0, β 92.7, γ 90.0
Ce 1b 0.682 0.500 0.234
Ce 1a 0.566 0.000 0.121
Ce 1b 0.691 0.500 0.742
Ce 1a 0.310 0.000 0.787
Tm 1a 0.922 0.000 0.351
Tm 1b 0.790 0.500 0.490
Tm 1b 0.806 0.500 0.991
Tm 1b 0.063 0.500 0.672
Tm 1b 0.424 0.500 0.423
Tm 1a 0.199 0.000 0.532
Tm 1a 0.282 0.000 0.286
Tm 1b 0.054 0.500 0.188
Tm 1a 0.939 0.000 0.841
Tm 1b 0.439 0.500 0.947
Tm 1a 0.191 0.000 0.037
Tm 1a 0.564 0.000 0.587
Ga 1b 0.115 0.500 0.904
Ga 1b 0.376 0.500 0.645
Ga 1a 0.895 0.000 0.119
Ga 1a 0.605 0.000 0.370
Ga 1a 0.629 0.000 0.887
Ga 1a 0.886 0.000 0.614
Ga 1b 0.357 0.500 0.162
Ga 1b 0.102 0.500 0.411
Ce has 11 or 12 neighbours at 3.00–3.77 Å (uncounted ones from 3.32); Tm has 11 to 13 neighbours at 2.87–3.77 Å (uncounted ones from 3.32); Ga has 9 or 10 neighbours at 2.87–3.53 Å (uncounted ones from 3.50).
Volume 24.84 Å³/atom. Energy +2.7 meV/atom.

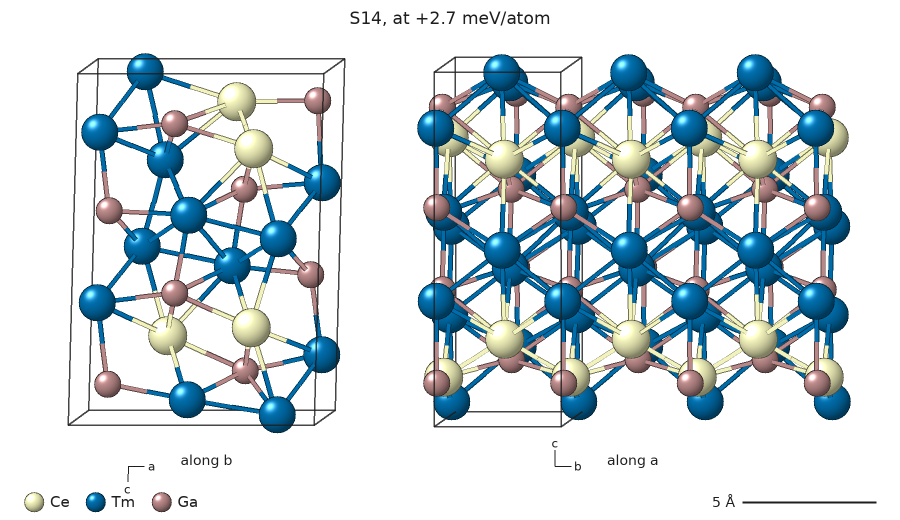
S14, at +2.7 meV/atom, seen along b (left) and along a (right), with its conventional cell outlined.

S15, with 48 atoms in the cell that was calculated:
Pm; a 13.126, b 4.812, c 18.788, α 90.0, β 92.3, γ 90.0
Ce 1b 0.272 0.500 0.604
Ce 1b 0.527 0.500 0.655
Ce 1a 0.653 0.000 0.711
Ce 1a 0.978 0.000 0.849
Ce 1b 0.029 0.500 0.155
Ce 1a 0.156 0.000 0.215
Ce 1b 0.340 0.500 0.283
Ce 1a 0.471 0.000 0.344
Tm 1a 0.420 0.000 0.536
Tm 1b 0.828 0.500 0.781
Tm 1b 0.770 0.500 0.597
Tm 1b 0.089 0.500 0.964
Tm 1b 0.340 0.500 0.787
Tm 1a 0.235 0.000 0.898
Tm 1a 0.483 0.000 0.853
Tm 1b 0.588 0.500 0.969
Tm 1a 0.908 0.000 0.532
Tm 1b 0.015 0.500 0.652
Tm 1a 0.731 0.000 0.902
Tm 1a 0.167 0.000 0.718
Tm 1a 0.919 0.000 0.035
Tm 1b 0.774 0.500 0.102
Tm 1b 0.276 0.500 0.096
Tm 1b 0.583 0.500 0.462
Tm 1b 0.833 0.500 0.283
Tm 1a 0.727 0.000 0.394
Tm 1a 0.976 0.000 0.352
Tm 1b 0.073 0.500 0.471
Tm 1a 0.421 0.000 0.030
Tm 1b 0.523 0.500 0.147
Tm 1a 0.223 0.000 0.407
Tm 1a 0.667 0.000 0.214
Ga 1b 0.857 0.500 0.946
Ga 1b 0.113 0.500 0.806
Ga 1a 0.648 0.000 0.546
Ga 1a 0.393 0.000 0.697
Ga 1a 0.891 0.000 0.689
Ga 1a 0.135 0.000 0.558
Ga 1b 0.606 0.500 0.816
Ga 1b 0.359 0.500 0.944
Ga 1b 0.353 0.500 0.449
Ga 1b 0.608 0.500 0.304
Ga 1a 0.150 0.000 0.048
Ga 1a 0.892 0.000 0.193
Ga 1a 0.395 0.000 0.182
Ga 1a 0.650 0.000 0.055
Ga 1b 0.104 0.500 0.319
Ga 1b 0.848 0.500 0.442
Ce has 11 or 12 neighbours at 3.08–3.74 Å (uncounted ones from 3.33); Tm has 11 to 13 neighbours at 2.89–3.74 Å (uncounted ones from 3.29); Ga has 9 or 10 neighbours at 2.89–3.58 Å (uncounted ones from 3.52).
Volume 24.70 Å³/atom. Energy +2.8 meV/atom.

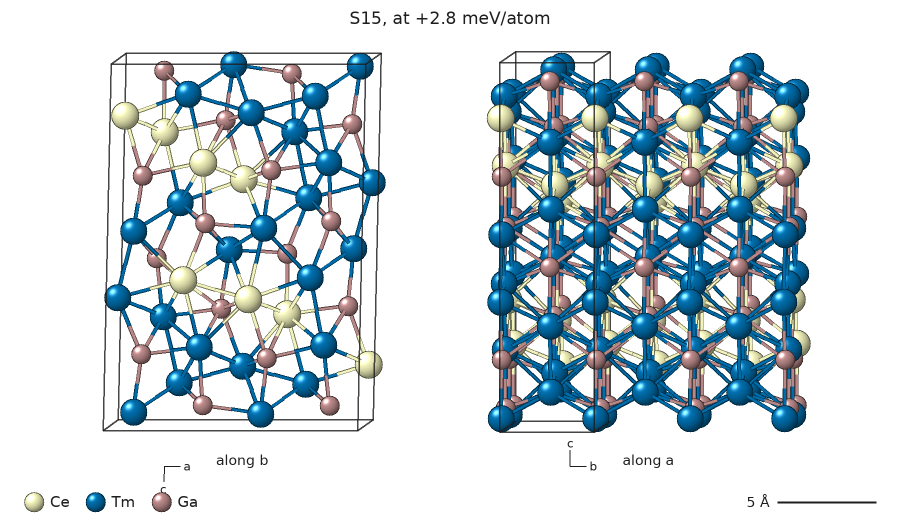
S15, at +2.8 meV/atom, seen along b (left) and along a (right), with its conventional cell outlined.

S16, with 48 atoms in the cell that was calculated:
Pm; a 13.100, b 4.812, c 18.796, α 90.0, β 92.7, γ 90.0
Ce 1b 0.520 0.500 0.659
Ce 1a 0.650 0.000 0.714
Ce 1b 0.535 0.500 0.155
Ce 1a 0.649 0.000 0.218
Ce 1b 0.837 0.500 0.285
Ce 1a 0.971 0.000 0.344
Ce 1b 0.341 0.500 0.288
Ce 1b 0.029 0.500 0.148
Tm 1a 0.916 0.000 0.536
Tm 1b 0.264 0.500 0.607
Tm 1b 0.831 0.500 0.780
Tm 1a 0.981 0.000 0.847
Tm 1b 0.767 0.500 0.599
Tm 1b 0.095 0.500 0.962
Tm 1b 0.329 0.500 0.788
Tm 1a 0.233 0.000 0.899
Tm 1a 0.480 0.000 0.854
Tm 1b 0.584 0.500 0.969
Tm 1a 0.406 0.000 0.540
Tm 1b 0.014 0.500 0.650
Tm 1a 0.732 0.000 0.900
Tm 1a 0.159 0.000 0.716
Tm 1a 0.927 0.000 0.026
Tm 1b 0.278 0.500 0.101
Tm 1b 0.779 0.500 0.096
Tm 1b 0.082 0.500 0.468
Tm 1a 0.224 0.000 0.401
Tm 1a 0.475 0.000 0.358
Tm 1b 0.572 0.500 0.471
Tm 1a 0.419 0.000 0.034
Tm 1a 0.724 0.000 0.405
Tm 1a 0.171 0.000 0.216
Ga 1b 0.863 0.500 0.940
Ga 1b 0.102 0.500 0.805
Ga 1a 0.144 0.000 0.556
Ga 1a 0.385 0.000 0.699
Ga 1a 0.891 0.000 0.691
Ga 1a 0.639 0.000 0.551
Ga 1b 0.607 0.500 0.818
Ga 1b 0.356 0.500 0.946
Ga 1b 0.851 0.500 0.451
Ga 1b 0.107 0.500 0.311
Ga 1a 0.156 0.000 0.053
Ga 1a 0.395 0.000 0.190
Ga 1a 0.887 0.000 0.180
Ga 1a 0.653 0.000 0.051
Ga 1b 0.603 0.500 0.320
Ga 1b 0.345 0.500 0.455
Ce has 11 or 12 neighbours at 3.05–3.79 Å (uncounted ones from 3.35); Tm has 10 to 13 neighbours at 2.88–3.79 Å (uncounted ones from 3.13); Ga has 9 or 10 neighbours at 2.88–3.56 Å (uncounted ones from 3.64).
Volume 24.66 Å³/atom. Energy +2.8 meV/atom.

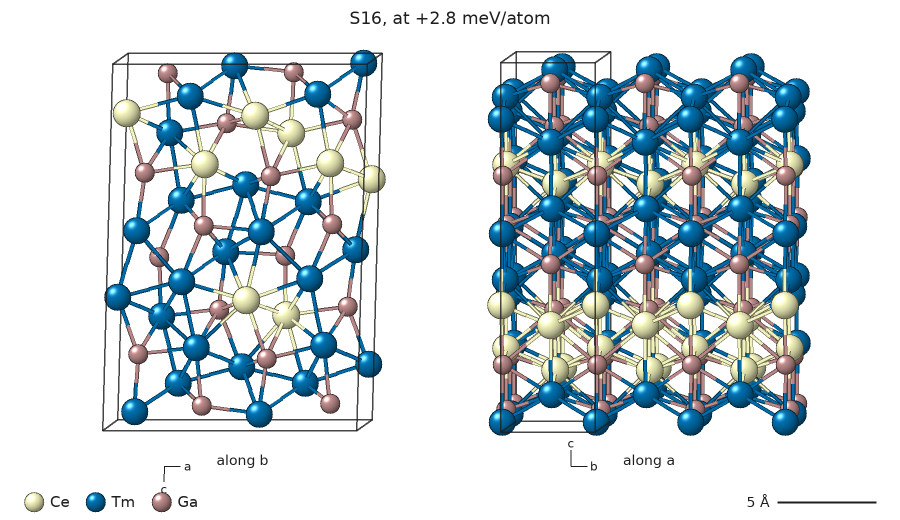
S16, at +2.8 meV/atom, seen along b (left) and along a (right), with its conventional cell outlined.

S17, with 48 atoms in the cell that was calculated:
Pm; a 9.393, b 4.815, c 26.217, α 90.0, β 92.8, γ 90.0
Ce 1a 0.684 0.000 0.238
Ce 1b 0.583 0.500 0.171
Ce 1b 0.297 0.500 0.261
Ce 1a 0.692 0.000 0.737
Ce 1b 0.582 0.500 0.673
Ce 1a 0.412 0.000 0.828
Ce 1b 0.302 0.500 0.765
Ce 1a 0.444 0.000 0.580
Tm 1b 0.928 0.500 0.293
Tm 1a 0.796 0.000 0.365
Tm 1a 0.429 0.000 0.337
Tm 1a 0.807 0.000 0.112
Tm 1a 0.063 0.000 0.209
Tm 1a 0.442 0.000 0.082
Tm 1b 0.205 0.500 0.134
Tm 1b 0.297 0.500 0.011
Tm 1a 0.075 0.000 0.457
Tm 1b 0.934 0.500 0.041
Tm 1a 0.715 0.000 0.489
Tm 1b 0.200 0.500 0.386
Tm 1b 0.567 0.500 0.420
Tm 1b 0.927 0.500 0.793
Tm 1a 0.786 0.000 0.866
Tm 1a 0.811 0.000 0.613
Tm 1a 0.068 0.000 0.709
Tm 1b 0.206 0.500 0.635
Tm 1b 0.307 0.500 0.510
Tm 1a 0.059 0.000 0.959
Tm 1b 0.944 0.500 0.540
Tm 1a 0.696 0.000 0.989
Tm 1b 0.187 0.500 0.888
Tm 1b 0.552 0.500 0.918
Ga 1a 0.105 0.000 0.324
Ga 1a 0.368 0.000 0.192
Ga 1b 0.908 0.500 0.176
Ga 1b 0.616 0.500 0.307
Ga 1b 0.618 0.500 0.052
Ga 1b 0.892 0.500 0.426
Ga 1a 0.390 0.000 0.449
Ga 1a 0.117 0.000 0.073
Ga 1a 0.086 0.000 0.826
Ga 1a 0.372 0.000 0.696
Ga 1b 0.909 0.500 0.677
Ga 1b 0.622 0.500 0.807
Ga 1b 0.635 0.500 0.552
Ga 1b 0.877 0.500 0.927
Ga 1a 0.376 0.000 0.949
Ga 1a 0.112 0.000 0.572
Ce has 11 or 12 neighbours at 3.05–3.67 Å (uncounted ones from 3.45); Tm has 10 to 13 neighbours at 2.89–3.67 Å (uncounted ones from 3.23); Ga has 9 or 10 neighbours at 2.89–3.63 Å (uncounted ones from 3.57).
Volume 24.67 Å³/atom. Energy +2.8 meV/atom.

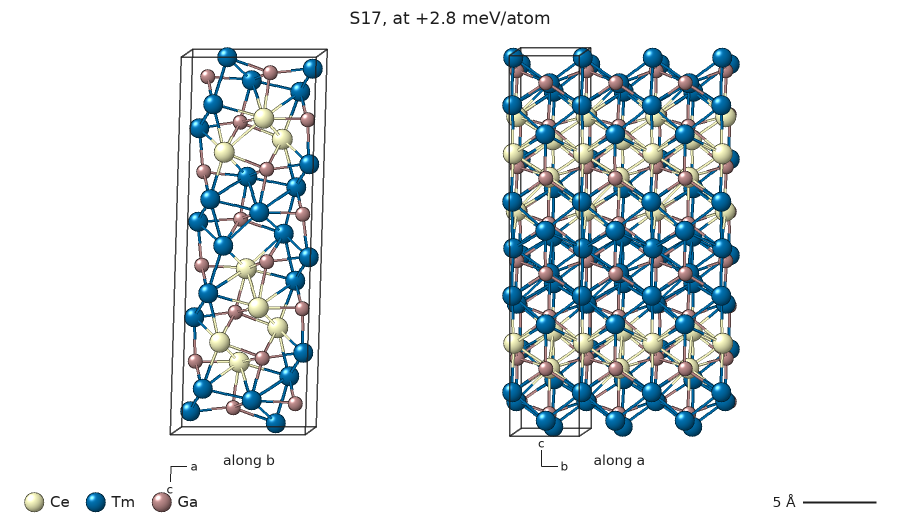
S17, at +2.8 meV/atom, seen along b (left) and along a (right), with its conventional cell outlined.

S18, with 48 atoms in the cell that was calculated:
Pm; a 13.079, b 4.835, c 19.731, α 90.0, β 108.1, γ 90.0
Ce 1a 0.028 0.000 0.364
Ce 1b 0.937 0.500 0.420
Ce 1b 0.193 0.500 0.562
Ce 1b 0.465 0.500 0.614
Ce 1a 0.529 0.000 0.363
Ce 1b 0.435 0.500 0.416
Ce 1a 0.513 0.000 0.811
Ce 1b 0.690 0.500 0.559
Tm 1b 0.333 0.500 0.749
Tm 1a 0.137 0.000 0.684
Tm 1b 0.167 0.500 0.926
Tm 1a 0.028 0.000 0.994
Tm 1b 0.963 0.500 0.610
Tm 1a 0.749 0.000 0.306
Tm 1b 0.912 0.500 0.059
Tm 1b 0.065 0.500 0.239
Tm 1a 0.861 0.000 0.170
Tm 1a 0.796 0.000 0.489
Tm 1b 0.683 0.500 0.107
Tm 1a 0.286 0.000 0.864
Tm 1a 0.015 0.000 0.814
Tm 1b 0.849 0.500 0.746
Tm 1a 0.650 0.000 0.681
Tm 1b 0.670 0.500 0.928
Tm 1a 0.528 0.000 0.997
Tm 1a 0.248 0.000 0.304
Tm 1b 0.410 0.500 0.059
Tm 1b 0.567 0.500 0.240
Tm 1a 0.363 0.000 0.170
Tm 1a 0.296 0.000 0.486
Tm 1b 0.183 0.500 0.106
Tm 1a 0.788 0.000 0.860
Ga 1a 0.037 0.000 0.526
Ga 1b 0.430 0.500 0.908
Ga 1a 0.584 0.000 0.154
Ga 1b 0.116 0.500 0.769
Ga 1a 0.767 0.000 0.013
Ga 1b 0.186 0.500 0.395
Ga 1a 0.864 0.000 0.655
Ga 1b 0.842 0.500 0.255
Ga 1a 0.538 0.000 0.523
Ga 1b 0.929 0.500 0.907
Ga 1a 0.082 0.000 0.152
Ga 1b 0.634 0.500 0.772
Ga 1a 0.267 0.000 0.015
Ga 1b 0.687 0.500 0.395
Ga 1a 0.349 0.000 0.654
Ga 1b 0.342 0.500 0.252
Ce has 10 to 12 neighbours at 3.03–3.81 Å (uncounted ones from 3.26); Tm has 11 to 13 neighbours at 2.93–3.76 Å (uncounted ones from 3.23); Ga has 9 or 10 neighbours at 2.93–3.64 Å (uncounted ones from 3.54).
Volume 24.71 Å³/atom. Energy +2.8 meV/atom.

S19, with 24 atoms in the cell that was calculated:
P21/m; a 11.191, b 4.808, c 11.701, α 90.0, β 110.4, γ 90.0
Ce 2e 0.930 0.250 0.625
Ce 2e 0.118 0.750 0.692
Tm 2e 0.700 0.750 0.641
Tm 2e 0.621 0.250 0.422
Tm 2e 0.123 0.250 0.922
Tm 2e 0.368 0.250 0.803
Tm 2e 0.579 0.750 0.881
Tm 2e 0.799 0.250 0.873
Ga 2e 0.050 0.250 0.149
Ga 2e 0.180 0.250 0.546
Ga 2e 0.339 0.750 0.954
Ga 2e 0.451 0.750 0.340
Ce has 11 or 12 neighbours at 3.07–3.67 Å (uncounted ones from 3.52); Tm has 11 to 13 neighbours at 2.94–3.67 Å (uncounted ones from 3.34); Ga has 9 or 10 neighbours at 2.94–3.52 Å.
Volume 24.58 Å³/atom. Energy +2.9 meV/atom.

S20, with 48 atoms in the cell that was calculated:
Pm; a 13.044, b 4.844, c 19.741, α 90.0, β 108.1, γ 90.0
Ce 1a 0.028 0.000 0.365
Ce 1b 0.930 0.500 0.423
Ce 1a 0.779 0.000 0.493
Ce 1b 0.191 0.500 0.564
Ce 1b 0.460 0.500 0.609
Ce 1a 0.782 0.000 0.857
Ce 1a 0.514 0.000 0.808
Ce 1b 0.684 0.500 0.551
Tm 1b 0.335 0.500 0.749
Tm 1a 0.136 0.000 0.686
Tm 1b 0.171 0.500 0.928
Tm 1a 0.033 0.000 0.997
Tm 1b 0.962 0.500 0.611
Tm 1a 0.749 0.000 0.304
Tm 1b 0.917 0.500 0.061
Tm 1b 0.073 0.500 0.242
Tm 1a 0.871 0.000 0.173
Tm 1b 0.690 0.500 0.108
Tm 1a 0.290 0.000 0.865
Tm 1a 0.018 0.000 0.817
Tm 1b 0.847 0.500 0.745
Tm 1a 0.643 0.000 0.672
Tm 1b 0.672 0.500 0.929
Tm 1a 0.535 0.000 0.996
Tm 1a 0.528 0.000 0.353
Tm 1a 0.254 0.000 0.308
Tm 1b 0.415 0.500 0.059
Tm 1b 0.566 0.500 0.237
Tm 1a 0.365 0.000 0.172
Tm 1b 0.423 0.500 0.421
Tm 1a 0.292 0.000 0.488
Tm 1b 0.190 0.500 0.109
Ga 1a 0.034 0.000 0.528
Ga 1b 0.433 0.500 0.908
Ga 1a 0.586 0.000 0.152
Ga 1b 0.117 0.500 0.771
Ga 1a 0.774 0.000 0.018
Ga 1b 0.186 0.500 0.399
Ga 1a 0.867 0.000 0.661
Ga 1b 0.849 0.500 0.257
Ga 1a 0.529 0.000 0.511
Ga 1b 0.935 0.500 0.907
Ga 1a 0.092 0.000 0.156
Ga 1b 0.627 0.500 0.765
Ga 1a 0.271 0.000 0.016
Ga 1b 0.674 0.500 0.389
Ga 1a 0.349 0.000 0.654
Ga 1b 0.350 0.500 0.261
Ce has 11 or 12 neighbours at 3.09–3.76 Å (uncounted ones from 3.31); Tm has 11 to 13 neighbours at 2.89–3.76 Å (uncounted ones from 3.27); Ga has 9 or 10 neighbours at 2.89–3.61 Å (uncounted ones from 3.51).
Volume 24.70 Å³/atom. Energy +2.9 meV/atom.
